# Polymorphs under pressure: Sr5Ge2Cl2, polymorph S1

DFT here is VASP in r²SCAN+rVV10.

The nominal charges in Sr5Ge2Cl2 are Sr +2, Ge -4 and Cl -1.

## The polymorphs of Sr5Ge2Cl2 under pressure

Pressure favours the denser polymorph, since its free energy rises at a rate equal to its volume. All are counted from S1, which has the lowest free energy at 300 K among those calculated in DFT, though it need not have the lowest static energy. To first order, one that lies ΔF above it and differs in volume by ΔV overtakes it at P = −ΔF/ΔV, where one GPa times one Å³ is 6.2415 meV. The static energy ΔE gives a second estimate, without vibrations or the orderings' entropy.

No new runs are needed for this. A static energy is that of the polymorph's lowest state, as it was relaxed for the ranking in r²SCAN+rVV10, with no spin–orbit coupling, and a volume is the mean over its states by their shares at 300 K. The free energies are those of the polymorphs' ranking, which adds the learned potential's harmonic vibrations and the orderings' entropy to DFT's energies. A relaxation settles a volume only roughly, so a ΔV within a chosen 0.5%, here 0.155 Å³/atom, is taken to leave the crossing unresolved.

| polymorph | volume (Å³/atom) | ΔV (Å³/atom) | ΔF at 300 K (meV/atom) | static ΔE (meV/atom) | crossing at 300 K (GPa) | static crossing (GPa) |
| --- | --- | --- | --- | --- | --- | --- |
| S1 | 30.955 | 0.000 | 0.00 | 0.00 | — | — |
| S11 | 31.238 | +0.283 | +3.44 | +5.93 | none | none |
| S16 | 30.803 | -0.152 | +3.75 | +3.72 | unresolved | unresolved |
| S9 | 31.048 | +0.093 | +3.80 | +3.90 | unresolved | unresolved |
| S10 | 31.282 | +0.327 | +4.04 | +5.72 | none | none |
| S6 | 31.212 | +0.257 | +4.50 | +5.63 | none | none |
| S17 | 30.990 | +0.035 | +4.61 | +5.43 | unresolved | unresolved |
| S5 | 31.176 | +0.221 | +5.18 | +5.11 | none | none |
| S7 | 31.359 | +0.404 | +5.99 | +6.86 | none | none |
| S76 | 31.666 | +0.711 | +29.41 | +28.52 | none | none |
| S207 | 31.042 | +0.087 | +34.83 | +36.85 | unresolved | unresolved |
| S94 | 30.978 | +0.023 | +38.66 | +38.79 | unresolved | unresolved |

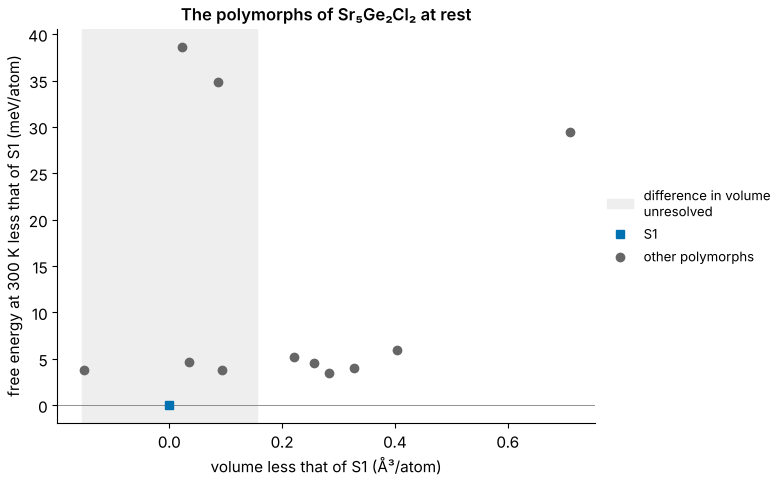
Each polymorph's free energy at 300 K against its static volume, both counted from those of S1. Pressure favours the points to the left.

First order neglects that two polymorphs may compress differently, so it holds only at a pressure that is small beside the bulk modulus. That of S1 is 33.7 GPa, and the order is followed to a fifth of it, 6.7 GPa. No polymorph that is more than 0.5% denser overtakes S1 at 300 K up to 6.7 GPa. Allowing for a volume that is up to 0.155 Å³/atom smaller than calculated, S16 and S17 might overtake S1 below 6.7 GPa.

### How far to trust it

The thermal terms are the learned potential's and harmonic, which is poor for a polymorph with soft modes, and nothing here measures their error. The volumes are static ones at rest, so thermal expansion is left out. Only polymorphs that were calculated in DFT are compared, so a denser one that is high at rest would be missed, and so would decomposition into other compounds.
